# The vibrations of CeTm3Ga2

CeTm3Ga2 is treated as an alloy, with no charges. These are the harmonic vibrations of its low states, in a learned interatomic potential.

## S1, at 0.0 meV/atom

Harmonic phonons, in a supercell of 48 atoms: the mean frequency is 2.99 THz and the highest 5.13 THz.
At Γ, in THz: 0.00 0.00 0.00 0.78 0.96 1.16 1.17 1.44 1.44 1.59 1.65 1.66 1.71 1.86 1.92 2.03 2.05 2.15 2.16 2.17 2.25 2.25 2.34 2.37 2.39 2.40 2.51 2.57 2.59 2.66 2.69 2.70 2.83 2.85 2.87 2.90 2.91 3.01 3.06 3.14 3.18 3.28 3.39 3.42 3.42 3.44 3.48 3.61 3.65 3.78 3.79 3.81 3.83 3.95 4.02 4.06 4.38 4.39 4.44 4.49 4.51 4.54 4.57 4.58 4.61 4.65 4.65 4.82 4.86 4.99 5.11 5.11
At the few wave vectors tested for instability, no mode lies below 0.3i THz.
The zero-point energy is 18.5 meV/atom. The vibrational free energy is -63.7 meV/atom at 300 K and -449.0 at 900 K, with entropies of 5.53 and 8.80 k per atom.

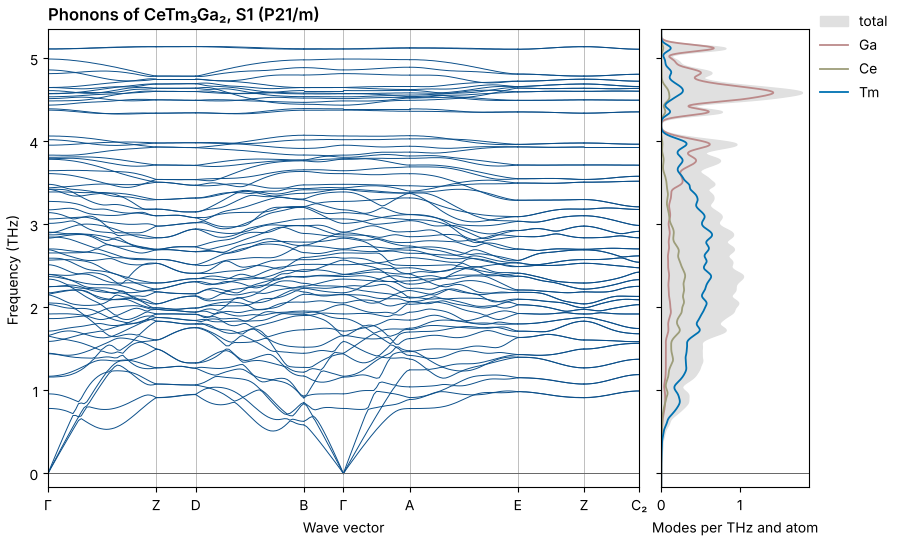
The phonon dispersion of S1, the lowest state, and its density of states by element, from finite displacements in a supercell of 384 atoms in the learned potential, with no splitting of longitudinal and transverse optical modes at Γ. No branch is imaginary. The top tenth of the frequency range, which ends near 5.2 THz, is 79% Ga and 19% Tm by kinetic energy, and the lowest 15% of the modes are 65% Tm and 23% Ce.

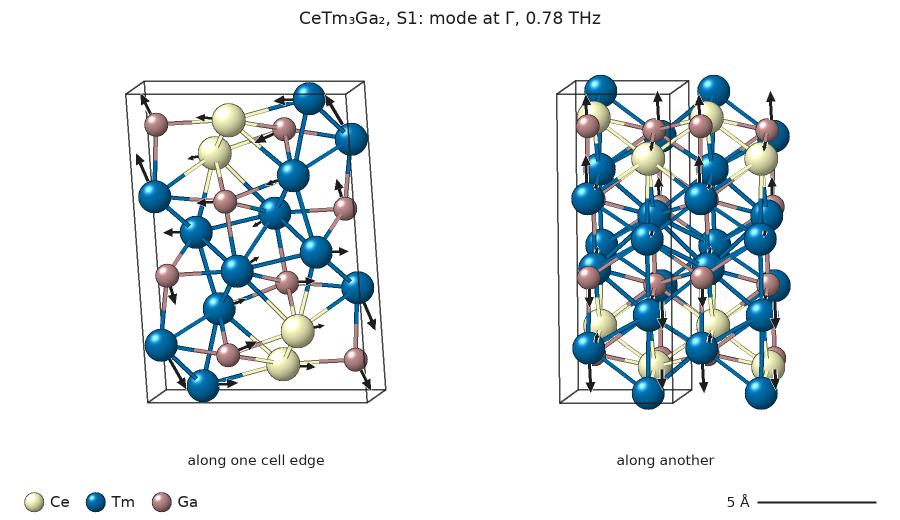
The lowest optical mode at Γ, in S1: 0.78 THz (26 cm⁻¹). By kinetic energy it is 76% Tm and 16% Ga. The arrows give the atoms' displacements, much enlarged and seen along two edges of the cell. Those under 15% of the largest are left out.

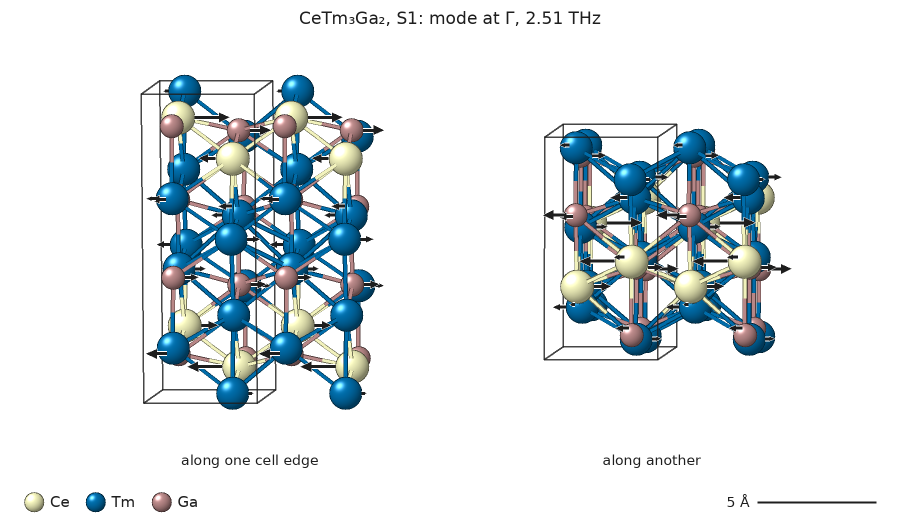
The mode at Γ in which Ce carries most of the motion, in S1: 2.51 THz (84 cm⁻¹). By kinetic energy it is 60% Ce, 22% Tm and 18% Ga. The arrows give the atoms' displacements, much enlarged and seen along two edges of the cell. Those under 15% of the largest are left out.

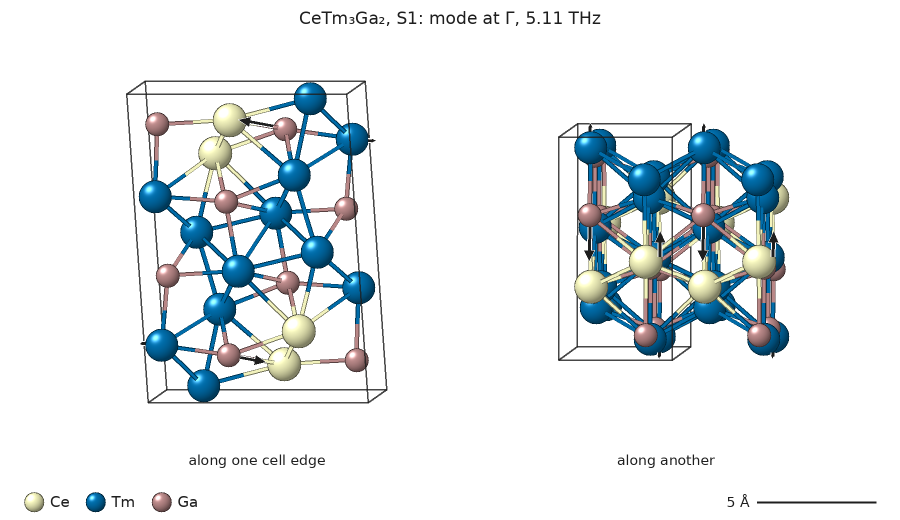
The highest mode at Γ, in S1: 5.11 THz (171 cm⁻¹). By kinetic energy it is 84% Ga and 13% Tm. The arrows give the atoms' displacements, much enlarged and seen along two edges of the cell. Those under 15% of the largest are left out.
